# Work function: AcV9Sn2, polymorph F1

The slabs' levels are VASP's, in r²SCAN+rVV10.

AcV9Sn2 is treated as an alloy, with no charges.

## Set-up

The slabs are cut from F1-1, the ordering of polymorph F1 that stands for the most weight at 300 K, 86%. All the spins start parallel, in an order that need not be the lowest. No other order or filling of the orbitals was tried in the slabs. No U is applied. The slabs are those of the surface energies, with the same indices.

As it is calculated here, without U, the crystal is a metal, so it has a work function and no band edges. That is the energy from the Fermi level to the vacuum just outside a face.

## The (001) face

The slab has 24 atoms in 2 repeats of the crystal, and as cut is 24.0 Å thick. No thicker one was run in DFT.

This is VASP's electrostatic energy of an electron, averaged over planes, on the slab's own zero. Each pair is a height above the slab's middle in Å and the energy in eV.

```
−19.38 9.040; −18.88 9.040; −18.38 9.040; −17.88 9.039; −17.38 9.039; −16.88 9.039; −16.38 9.038; −15.88 9.038; −15.38 9.035; −14.88 9.023; −14.38 8.979; −13.88 8.812; −13.38 8.195; −12.88 6.029; −12.38 0.660; −11.88 −3.142; −11.38 −3.200; −10.88 −5.848; −10.38 −7.697; −9.88 −4.917; −9.38 −4.655; −8.88 −6.351; −8.38 −6.062; −7.88 −5.750; −7.38 −5.910; −6.88 −6.078; −6.38 −6.108; −5.88 −4.591; −5.38 −4.897; −4.88 −8.258; −4.38 −6.129; −3.88 −3.131; −3.38 −3.393; −2.88 −0.537; −2.38 2.546; −1.88 −0.835; −1.38 −6.566; −0.88 −6.899; −0.38 −1.432; 0.12 2.530; 0.62 −0.137; 1.12 −3.359; 1.62 −3.202; 2.12 −5.976; 2.62 −8.642; 3.12 −5.388; 3.62 −4.517; 4.12 −5.885; 4.62 −6.005; 5.12 −5.893; 5.62 −5.844; 6.12 −6.148; 6.62 −6.515; 7.12 −4.685; 7.62 −4.353; 8.12 −7.807; 8.62 −6.823; 9.12 −4.052; 9.62 −3.713; 10.12 −0.877; 10.62 1.375; 11.12 −3.187; 11.62 −7.675; 12.12 −5.857; 12.62 0.215; 13.12 4.132; 13.62 5.741; 14.12 6.506; 14.62 6.871; 15.12 7.037; 15.62 7.109; 16.12 7.139; 16.62 7.151; 17.12 7.157; 17.62 7.159; 18.12 7.160; 18.62 7.161; 19.12 7.161; 19.62 7.180
```

The vacuum level, read 1.5 Å from the cell's edge, is 9.040 eV below the slab and 7.160 above it. It changes by 0.001 eV over the next 0.7 Å inward.

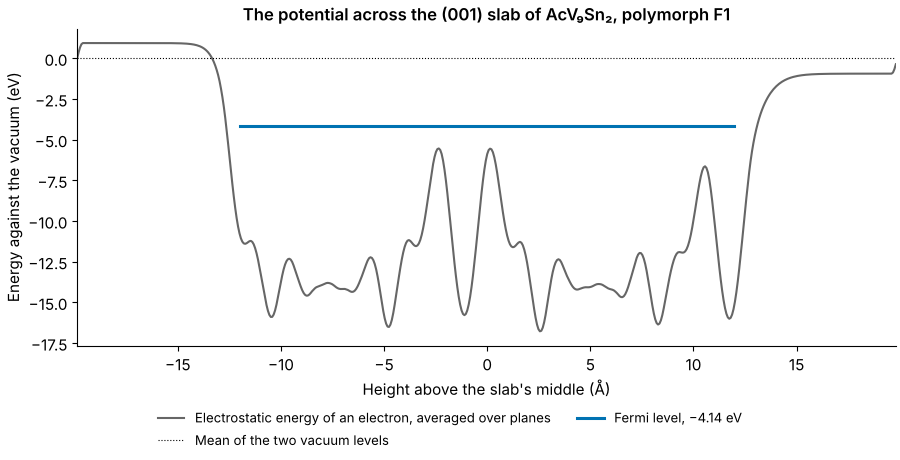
The potential across the (001) slab in r²SCAN+rVV10, with its Fermi level. The step at the cell's edge is the dipole correction.

```
 E-fermi :   3.9598     XC(G=0):  -8.7224     alpha+bet :-10.6547
```

The slab's Fermi level is 3.960 eV, so its work function is 5.08 and 3.20 eV below and above.

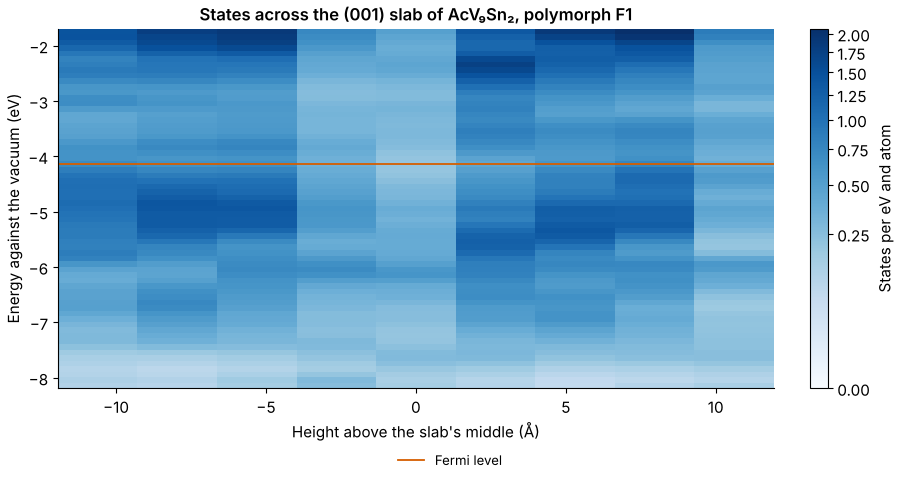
The density of states in slices across the (001) slab in r²SCAN+rVV10, counting only what lies within the atoms' spheres, with each atom shared between its two nearest slices. It comes from a 13×13×1 mesh with each level broadened by a Gaussian of 0.1 eV, so edges are blurred and a wide band can show false dips. The colour scale is stretched at its low end, so that faint states show.

## Result and limits

In r²SCAN+rVV10 the work function is 5.08 and 3.20 eV on the two sides of (001). The faces are clean and in vacuum. Water, adsorbates or another termination add dipoles, which would move these levels. Spin–orbit coupling is left out. (001) is at PET-OMat's geometry, and has no error bar.
